# The search for the structures of Mn3Sn2SO9

The nominal charges in Mn3Sn2SO9 are Mn +4, Sn +4, S -2 and O -2. A search relaxed 31203 starts, in cells of up to 60 atoms, and found 3496 distinct states, numbered from the lowest. These energies come from a learned interatomic potential, not from DFT, and are for static structures at zero pressure. They are in meV per atom above the lowest state. A structure is given by its space group, its conventional cell in Å and degrees, and one atom of each site, with its Wyckoff position and fractional coordinates. Wave vectors and meshes refer to the primitive cell that was calculated, which isn't always the one printed. An atom's neighbours are those within 1.2 times the distance of its nearest, with each distance scaled by the two atoms' covalent radii, and any within the sum of those radii.

## The course of the search

Of the states, 1 lies within 5 meV/atom of the lowest, 3 within 10, 117 within 25, 594 within 50 and 1641 within 100. After the first search, 3 more lineages each began from starts of their own, and then all were merged. Before the merger the first search ended at +7.2 meV/atom, and the others at 0.0, +7.2 and +7.2. No start reached the lowest state directly: it came from changing or reordering another, so a lower state may well exist. Within 50 meV/atom of it, starts reached 594 states, 372 of them only once and 54 twice. By the Chao1 estimate about 1255 more in that range were missed.

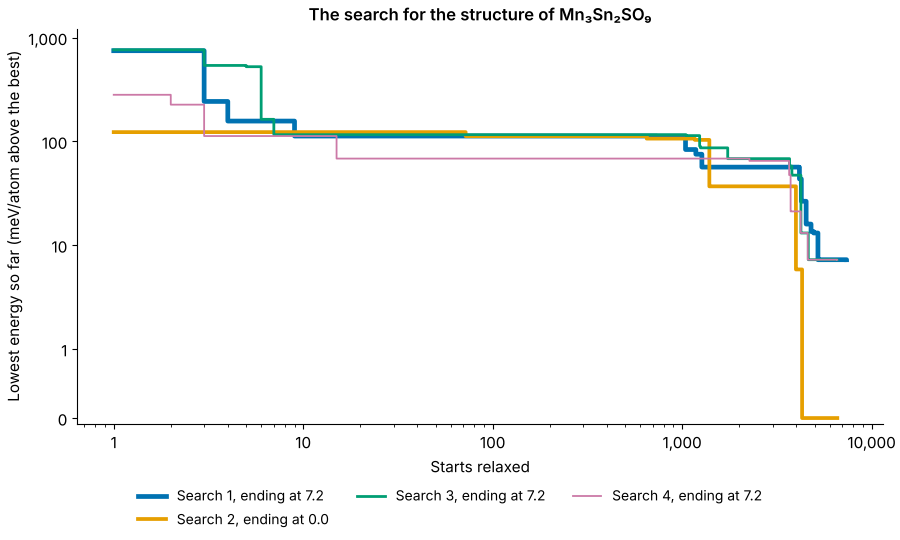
The lowest energy against the number of starts in 4 independent searches, which ended at 7.2, 0.0, 7.2 and 7.2 meV/atom above the lowest state. They were then merged, and 3,960 more starts, not shown, found nothing lower. The energy axis is linear up to 1 meV/atom and logarithmic above.

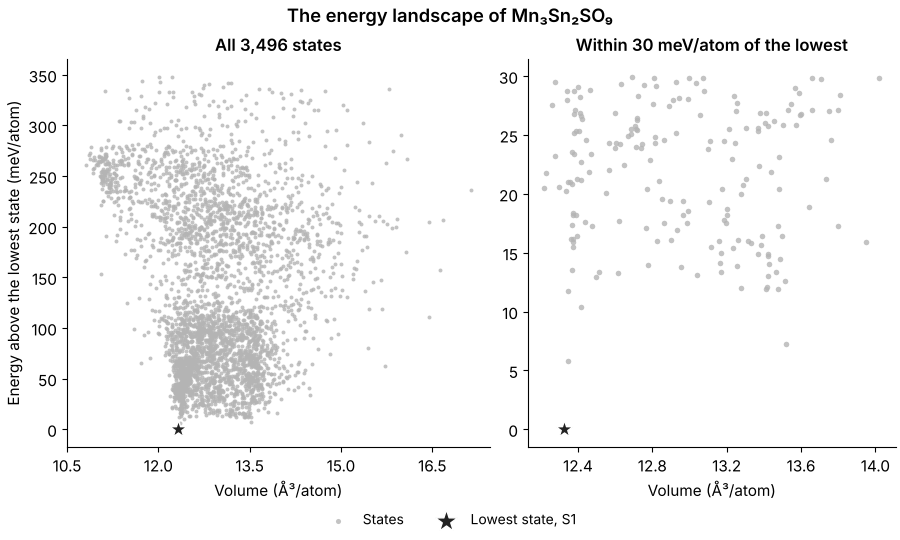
The energy and volume of the 3,496 states that the search relaxed fully, of which 186 lie within 30 meV/atom of the lowest. The lowest, S1, has space group C2 and 12.32 Å³/atom. Only the lower starts were followed to the end, so high states are under-counted.

## The low-lying structures

S1, with 30 atoms in the cell that was calculated:
C2; a 16.103, b 5.331, c 8.682, α 90.0, β 97.2, γ 90.0
Mn 4c 0.743 0.525 0.377
Mn 4c 0.591 0.151 0.975
Mn 4c 0.592 0.608 0.570
Sn 4c 0.933 0.133 0.822
Sn 4c 0.921 0.631 0.635
S 4c 0.802 0.150 0.107
O 4c 0.644 0.795 0.367
O 4c 0.511 0.458 0.346
O 4c 0.983 0.476 0.837
O 4c 0.830 0.790 0.483
O 2b 0.000 0.459 0.500
O 2a 0.000 0.956 0.000
O 4c 0.673 0.809 0.744
O 4c 0.657 0.403 0.851
O 4c 0.643 0.330 0.200
O 4c 0.644 0.782 0.008
Mn has 5 or 6 O at 2.05–2.42 Å; Sn has 6 O at 2.01–2.18 Å; S–O contacts of 1.50–1.58 Å.
Volume 12.32 Å³/atom. Energy 0.0 meV/atom.
By those neighbours, the Mn polyhedra share corners, edges and faces with one another and form a three-dimensional network; the Sn polyhedra share corners and edges with one another and form sheets. All the bonds between cations and anions together form isolated groups and a three-dimensional network.

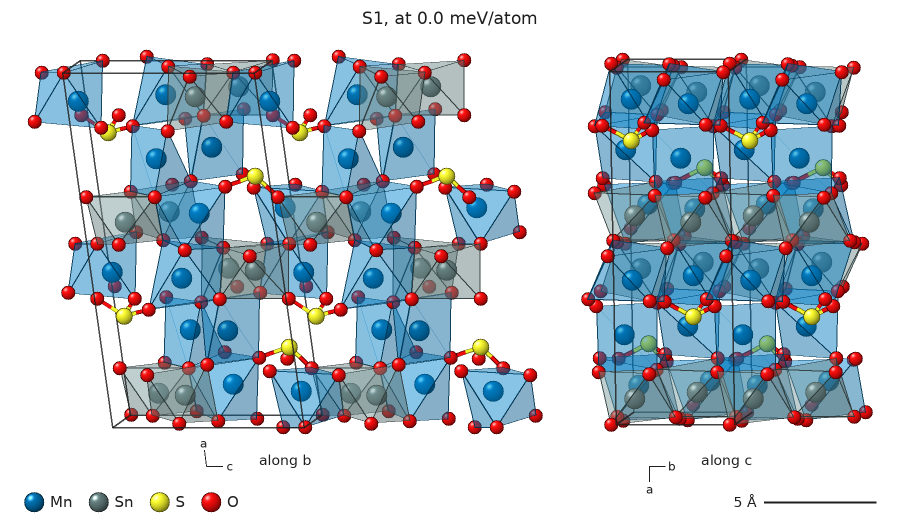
S1, at 0.0 meV/atom, seen along b (left) and along c (right), with its conventional cell outlined. Polyhedra are drawn round Mn and Sn.

S2, with 30 atoms in the cell that was calculated:
P1; a 5.318, b 8.157, c 8.753, α 86.7, β 89.8, γ 77.8
Mn 0.821 0.500 0.674
Mn 0.586 0.174 0.048
Mn 0.702 0.816 0.981
Mn 0.490 0.466 0.345
Mn 0.064 0.183 0.466
Mn 0.169 0.809 0.574
Sn 0.161 0.864 0.187
Sn 0.674 0.852 0.373
Sn 0.572 0.161 0.664
Sn 0.080 0.135 0.844
S 0.292 0.591 0.887
S 0.016 0.401 0.139
O 0.690 0.332 0.518
O 0.945 0.021 0.673
O 0.464 0.975 0.180
O 0.871 0.694 0.533
O 0.195 0.294 0.676
O 0.384 0.716 0.363
O 0.947 0.996 0.010
O 0.460 0.031 0.856
O 0.955 0.992 0.355
O 0.442 0.014 0.514
O 0.170 0.360 0.291
O 0.425 0.653 0.745
O 0.762 0.346 0.176
O 0.005 0.656 0.855
O 0.726 0.291 0.835
O 0.169 0.265 0.039
O 0.368 0.701 0.014
O 0.885 0.731 0.197
Mn has 4 to 6 O at 1.99–2.43 Å (uncounted ones from 2.42); Sn has 6 O at 1.99–2.21 Å; S–O contacts of 1.53–1.58 Å.
Volume 12.35 Å³/atom. Energy +5.8 meV/atom.
By those neighbours, the Mn polyhedra share corners, edges and faces with one another and form a three-dimensional network; the Sn polyhedra share corners and edges with one another and form sheets. All the bonds between cations and anions together form isolated groups and a three-dimensional network.

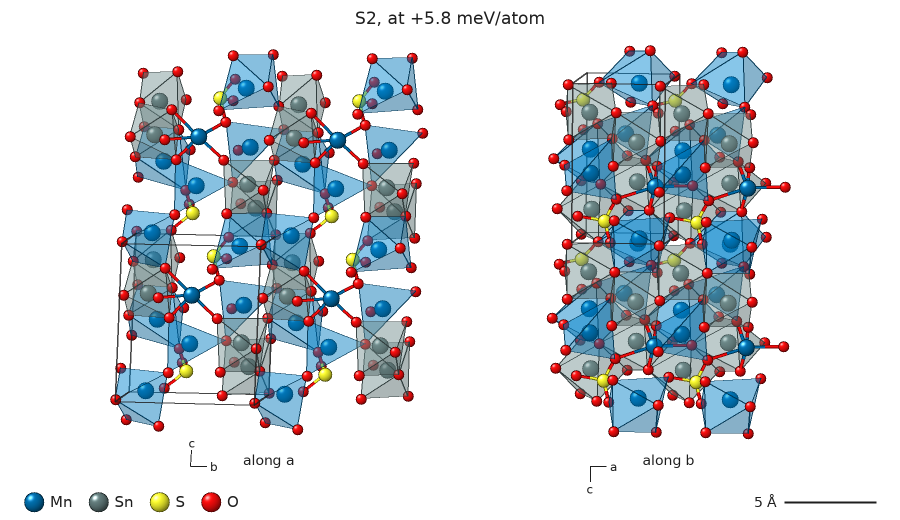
S2, at +5.8 meV/atom, seen along a (left) and along b (right), with its conventional cell outlined. Polyhedra are drawn round Mn and Sn where four to nine neighbours enclose it.

S3, with 15 atoms in the cell that was calculated:
P1; a 5.289, b 5.348, c 8.717, α 88.9, β 72.7, γ 60.6
Mn 0.019 0.877 0.037
Mn 0.295 0.765 0.613
Mn 0.614 0.540 0.214
Sn 0.804 0.499 0.848
Sn 0.454 0.168 0.878
S 0.815 0.929 0.428
O 0.424 0.856 0.014
O 0.019 0.497 0.020
O 0.663 0.264 0.012
O 0.213 0.138 0.740
O 0.868 0.812 0.749
O 0.536 0.456 0.741
O 0.165 0.726 0.396
O 0.694 0.728 0.404
O 0.801 0.090 0.281
Mn has 4 to 6 O at 2.04–2.49 Å; Sn has 6 O at 2.00–2.13 Å; S–O contacts of 1.53–1.55 Å.
Volume 13.52 Å³/atom. Energy +7.2 meV/atom.
By those neighbours, the Mn polyhedra share corners and edges with one another and form sheets; the Sn polyhedra share edges with one another and form sheets. All the bonds between cations and anions together form isolated groups and a three-dimensional network.

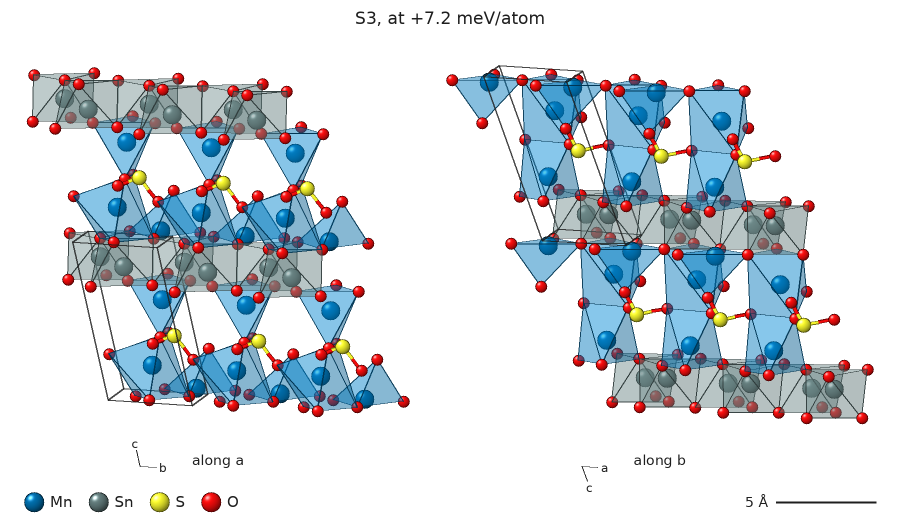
S3, at +7.2 meV/atom, seen along a (left) and along b (right), with its conventional cell outlined. Polyhedra are drawn round Mn and Sn.

S4, with 60 atoms in the cell that was calculated:
P1; a 5.343, b 8.682, c 16.122, α 94.3, β 92.7, γ 90.1
Mn 0.661 0.345 0.750
Mn 0.974 0.958 0.592
Mn 0.667 0.049 0.908
Mn 0.990 0.661 0.755
Mn 0.519 0.543 0.596
Mn 0.140 0.460 0.909
Mn 0.089 0.374 0.240
Mn 0.692 0.985 0.089
Mn 0.220 0.010 0.409
Mn 0.594 0.620 0.252
Mn 0.150 0.580 0.090
Mn 0.692 0.423 0.408
Sn 0.149 0.845 0.931
Sn 0.646 0.660 0.921
Sn 0.000 0.343 0.582
Sn 0.498 0.158 0.577
Sn 0.713 0.808 0.428
Sn 0.212 0.626 0.414
Sn 0.672 0.374 0.078
Sn 0.170 0.190 0.065
S 0.159 0.145 0.800
S 0.484 0.855 0.703
S 0.702 0.110 0.304
S 0.206 0.897 0.196
O 0.845 0.494 0.666
O 0.152 0.142 0.523
O 0.502 0.859 0.981
O 0.805 0.510 0.838
O 0.484 0.520 0.001
O 0.300 0.665 0.857
O 0.981 0.019 0.997
O 0.658 0.326 0.518
O 0.343 0.344 0.646
O 0.980 0.679 0.991
O 0.737 0.817 0.665
O 0.321 0.290 0.825
O 0.322 0.711 0.677
O 0.904 0.184 0.835
O 0.813 0.175 0.651
O 0.355 0.975 0.647
O 0.282 0.029 0.859
O 0.836 0.829 0.854
O 0.344 0.371 0.141
O 0.989 0.363 0.009
O 0.061 0.818 0.480
O 0.362 0.484 0.323
O 0.082 0.473 0.489
O 0.865 0.630 0.351
O 0.634 0.980 0.510
O 0.507 0.180 0.014
O 0.844 0.520 0.167
O 0.546 0.633 0.483
O 0.356 0.748 0.172
O 0.872 0.255 0.323
O 0.948 0.860 0.159
O 0.477 0.150 0.354
O 0.879 0.204 0.140
O 0.328 0.012 0.139
O 0.854 0.987 0.352
O 0.397 0.804 0.357
Mn has 4 to 6 O at 2.03–2.43 Å (uncounted ones from 2.52); Sn has 6 O at 1.97–2.20 Å; S–O contacts of 1.50–1.58 Å.
Volume 12.42 Å³/atom. Energy +10.4 meV/atom.
By those neighbours, the Mn polyhedra share corners, edges and faces with one another and form a three-dimensional network; the Sn polyhedra share corners and edges with one another and form sheets. All the bonds between cations and anions together form isolated groups and a three-dimensional network.

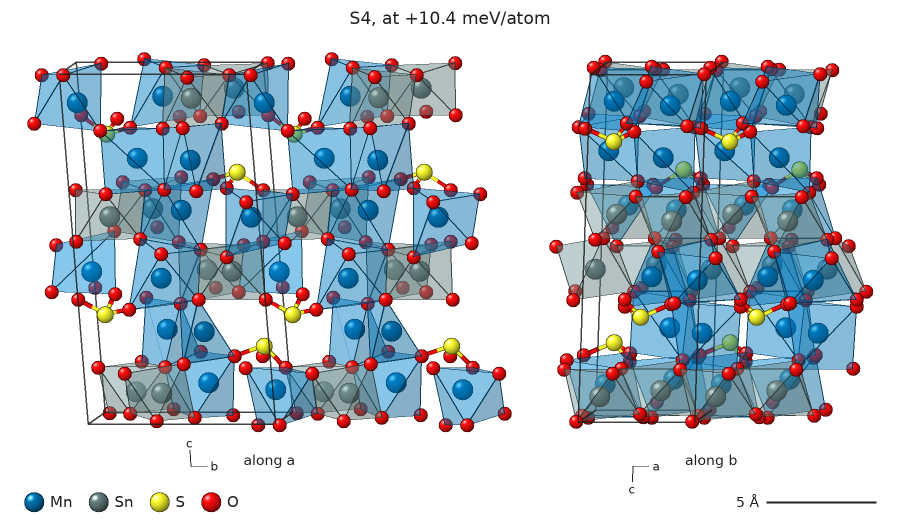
S4, at +10.4 meV/atom, seen along a (left) and along b (right), with its conventional cell outlined. Polyhedra are drawn round Mn and Sn.

S5, with 60 atoms in the cell that was calculated:
P1; a 8.459, b 8.706, c 10.632, α 90.8, β 107.8, γ 95.8
Mn 0.510 0.637 0.362
Mn 0.817 0.039 0.134
Mn 0.175 0.988 0.219
Mn 0.484 0.379 0.106
Mn 0.819 0.442 0.393
Mn 0.183 0.570 0.487
Mn 0.511 0.621 0.871
Mn 0.840 0.040 0.640
Mn 0.180 0.784 0.726
Mn 0.506 0.328 0.574
Mn 0.820 0.442 0.897
Mn 0.187 0.578 0.002
Sn 0.137 0.187 0.475
Sn 0.158 0.369 0.224
Sn 0.840 0.648 0.146
Sn 0.869 0.836 0.405
Sn 0.133 0.185 0.961
Sn 0.156 0.382 0.725
Sn 0.820 0.644 0.642
Sn 0.857 0.834 0.902
S 0.388 0.907 0.023
S 0.598 0.119 0.331
S 0.402 0.909 0.523
S 0.603 0.121 0.829
O 0.720 0.646 0.288
O 0.975 0.666 0.015
O 0.033 0.174 0.274
O 0.342 0.524 0.192
O 0.000 0.511 0.272
O 0.289 0.376 0.420
O 0.995 0.013 0.021
O 0.967 0.849 0.256
O 0.661 0.493 0.024
O 0.023 0.357 0.027
O 0.649 0.267 0.265
O 0.341 0.755 0.438
O 0.670 0.161 0.478
O 0.311 0.860 0.129
O 0.711 0.812 0.021
O 0.709 0.004 0.294
O 0.290 0.024 0.429
O 0.284 0.206 0.151
O 0.701 0.646 0.783
O 0.992 0.680 0.531
O 0.022 0.194 0.770
O 0.304 0.251 0.651
O 0.988 0.518 0.769
O 0.288 0.380 0.924
O 0.996 0.016 0.521
O 0.959 0.841 0.755
O 0.657 0.491 0.511
O 0.019 0.361 0.525
O 0.658 0.267 0.763
O 0.341 0.752 0.932
O 0.684 0.162 0.974
O 0.336 0.895 0.637
O 0.709 0.809 0.514
O 0.711 0.002 0.789
O 0.276 0.010 0.926
O 0.296 0.578 0.703
Mn has 4 to 6 O at 2.03–2.43 Å (uncounted ones from 2.51); Sn has 6 O at 1.97–2.20 Å; S–O contacts of 1.48–1.59 Å.
Volume 12.35 Å³/atom. Energy +11.7 meV/atom.
By those neighbours, the Mn polyhedra share corners, edges and faces with one another and form a three-dimensional network; the Sn polyhedra share corners and edges with one another and form sheets. All the bonds between cations and anions together form isolated groups and a three-dimensional network.

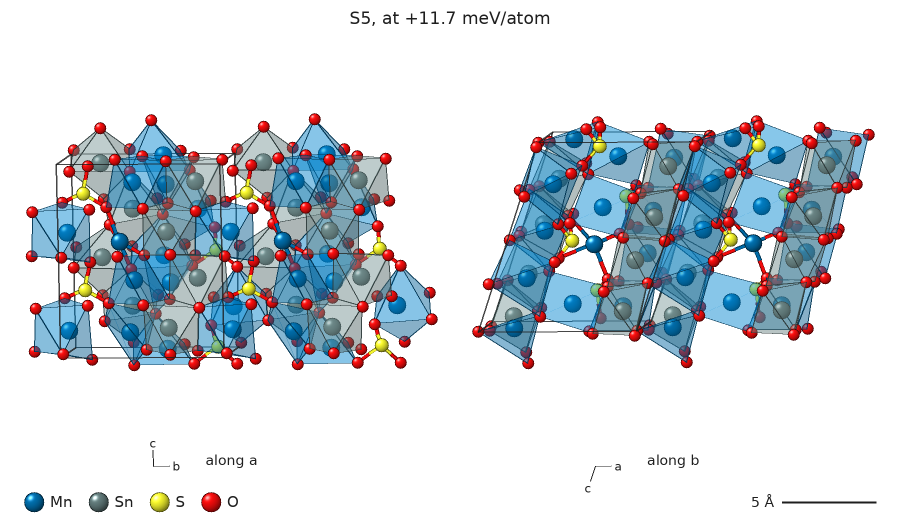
S5, at +11.7 meV/atom, seen along a (left) and along b (right), with its conventional cell outlined. Polyhedra are drawn round Mn and Sn where four to nine neighbours enclose it.

S6, with 60 atoms in the cell that was calculated:
P1; a 5.296, b 11.906, c 13.485, α 94.4, β 101.2, γ 102.4
Mn 0.190 0.903 0.831
Mn 0.966 0.659 0.649
Mn 0.397 0.654 0.466
Mn 0.691 0.151 0.589
Mn 0.489 0.941 0.414
Mn 0.893 0.914 0.223
Mn 0.191 0.405 0.336
Mn 0.970 0.167 0.148
Mn 0.394 0.161 0.977
Mn 0.688 0.652 0.095
Mn 0.472 0.417 0.901
Mn 0.894 0.410 0.734
Sn 0.561 0.846 0.645
Sn 0.046 0.912 0.545
Sn 0.065 0.103 0.398
Sn 0.548 0.173 0.301
Sn 0.565 0.354 0.150
Sn 0.050 0.422 0.054
Sn 0.069 0.608 0.906
Sn 0.552 0.674 0.806
S 0.340 0.773 0.258
S 0.798 0.448 0.473
S 0.292 0.205 0.718
S 0.792 0.958 0.963
O 0.569 0.020 0.925
O 0.783 0.988 0.603
O 0.778 0.761 0.559
O 0.368 0.240 0.833
O 0.362 0.680 0.658
O 0.038 0.025 0.928
O 0.276 0.913 0.687
O 0.305 0.822 0.499
O 0.787 0.824 0.776
O 0.066 0.266 0.681
O 0.295 0.248 0.367
O 0.276 0.023 0.309
O 0.861 0.993 0.079
O 0.863 0.929 0.400
O 0.534 0.271 0.680
O 0.767 0.157 0.444
O 0.806 0.084 0.257
O 0.294 0.063 0.522
O 0.575 0.508 0.434
O 0.793 0.496 0.115
O 0.778 0.270 0.062
O 0.322 0.661 0.303
O 0.364 0.182 0.153
O 0.044 0.515 0.439
O 0.273 0.413 0.194
O 0.305 0.332 0.008
O 0.785 0.324 0.280
O 0.071 0.769 0.189
O 0.298 0.750 0.868
O 0.282 0.522 0.817
O 0.864 0.483 0.589
O 0.866 0.434 0.905
O 0.540 0.777 0.188
O 0.779 0.671 0.950
O 0.810 0.584 0.763
O 0.286 0.575 0.034
Mn has 4 to 6 S/O at 2.04–2.66 Å (uncounted ones from 2.49); Sn has 6 O at 2.00–2.14 Å; S–O contacts of 1.50–1.55 Å.
Volume 13.48 Å³/atom. Energy +11.9 meV/atom.
By those neighbours, the Mn polyhedra share corners and edges with one another and form sheets; the Sn polyhedra share edges with one another and form sheets. All the bonds between cations and anions together form isolated groups and a three-dimensional network.

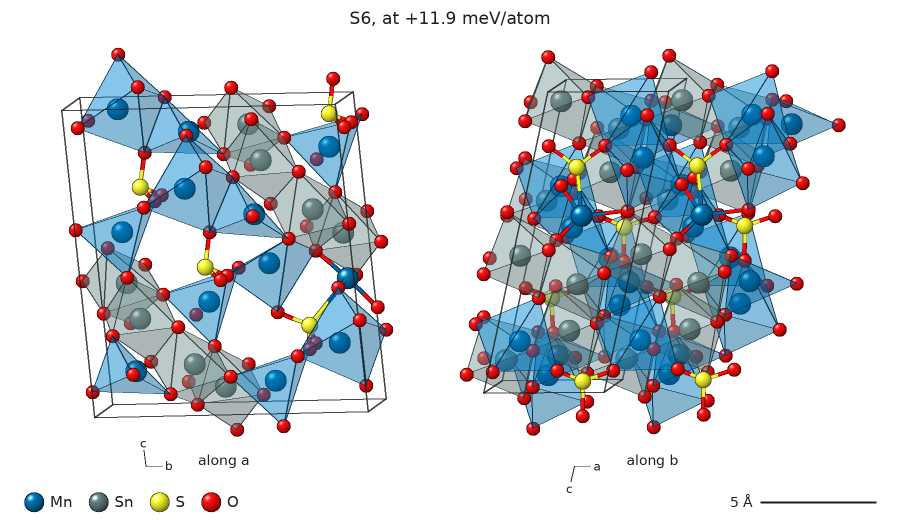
S6, at +11.9 meV/atom, seen along a (left) and along b (right), with its conventional cell outlined. Polyhedra are drawn round Mn and Sn where four to nine neighbours enclose it.

S7, with 45 atoms in the cell that was calculated:
P1; a 5.297, b 5.372, c 24.429, α 93.6, β 91.2, γ 119.4
Mn 0.893 0.772 0.997
Mn 0.367 0.664 0.800
Mn 0.193 0.400 0.922
Mn 0.334 0.599 0.660
Mn 0.641 0.244 0.465
Mn 0.614 0.189 0.599
Mn 0.610 0.179 0.323
Mn 0.915 0.828 0.128
Mn 0.888 0.770 0.262
Sn 0.687 0.301 0.722
Sn 0.015 0.956 0.711
Sn 0.961 0.879 0.385
Sn 0.289 0.536 0.375
Sn 0.234 0.461 0.046
Sn 0.564 0.121 0.036
S 0.864 0.738 0.892
S 0.254 0.484 0.526
S 0.529 0.066 0.189
O 0.496 0.753 0.991
O 0.898 0.390 0.990
O 0.260 0.163 0.990
O 0.355 0.982 0.758
O 0.695 0.657 0.754
O 0.038 0.306 0.756
O 0.551 0.546 0.869
O 0.049 0.619 0.867
O 0.957 0.023 0.871
O 0.944 0.586 0.665
O 0.347 0.226 0.664
O 0.706 0.997 0.666
O 0.630 0.561 0.420
O 0.965 0.233 0.417
O 0.308 0.883 0.420
O 0.928 0.293 0.537
O 0.393 0.292 0.534
O 0.374 0.703 0.576
O 0.219 0.166 0.328
O 0.621 0.805 0.327
O 0.983 0.577 0.329
O 0.903 0.138 0.082
O 0.232 0.816 0.078
O 0.585 0.471 0.082
O 0.202 0.874 0.200
O 0.668 0.875 0.197
O 0.647 0.286 0.239
Mn has 4 to 6 S/O at 2.04–2.56 Å (uncounted ones from 2.56); Sn has 6 O at 2.00–2.13 Å; S–O contacts of 1.49–1.56 Å.
Volume 13.41 Å³/atom. Energy +11.9 meV/atom.
By those neighbours, the Mn polyhedra share corners and edges with one another and form sheets; the Sn polyhedra share edges with one another and form sheets. All the bonds between cations and anions together form isolated groups and a three-dimensional network.

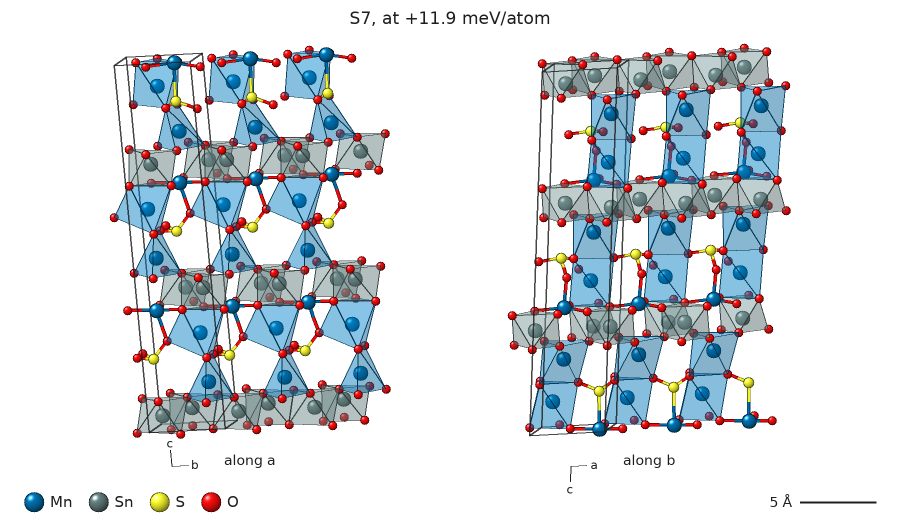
S7, at +11.9 meV/atom, seen along a (left) and along b (right), with its conventional cell outlined. Polyhedra are drawn round Mn and Sn where four to nine neighbours enclose it.

S8, with 45 atoms in the cell that was calculated:
P1; a 5.297, b 5.351, c 24.388, α 83.7, β 89.0, γ 60.5
Mn 0.481 0.110 0.085
Mn 0.520 0.006 0.229
Mn 0.214 0.586 0.290
Mn 0.198 0.620 0.425
Mn 0.246 0.526 0.569
Mn 0.938 0.103 0.630
Mn 0.921 0.139 0.765
Mn 0.972 0.047 0.915
Mn 0.665 0.689 0.966
Sn 0.841 0.374 0.177
Sn 0.169 0.721 0.166
Sn 0.563 0.895 0.515
Sn 0.892 0.239 0.505
Sn 0.284 0.419 0.855
Sn 0.611 0.761 0.843
S 0.202 0.760 0.037
S 0.565 0.872 0.363
S 0.289 0.391 0.702
O 0.455 0.472 0.023
O 0.153 0.402 0.131
O 0.909 0.637 0.224
O 0.460 0.102 0.312
O 0.496 0.406 0.221
O 0.947 0.839 0.996
O 0.823 0.084 0.131
O 0.141 0.996 0.223
O 0.513 0.737 0.132
O 0.894 0.682 0.355
O 0.871 0.930 0.469
O 0.631 0.155 0.564
O 0.184 0.621 0.652
O 0.220 0.927 0.561
O 0.428 0.682 0.352
O 0.541 0.599 0.472
O 0.867 0.518 0.562
O 0.230 0.249 0.469
O 0.618 0.200 0.694
O 0.592 0.452 0.807
O 0.351 0.686 0.901
O 0.308 0.974 0.015
O 0.943 0.445 0.903
O 0.151 0.203 0.691
O 0.264 0.125 0.811
O 0.594 0.042 0.900
O 0.952 0.765 0.808
Mn has 4 to 7 S/O at 2.04–2.88 Å (uncounted ones from 2.91); Sn has 6 O at 1.99–2.16 Å; S–O contacts of 1.53–1.55 Å.
Volume 13.28 Å³/atom. Energy +12.0 meV/atom.
By those neighbours, the Mn polyhedra share corners and edges with one another and form sheets; the Sn polyhedra share edges with one another and form sheets. All the bonds between cations and anions together form isolated groups and a three-dimensional network.

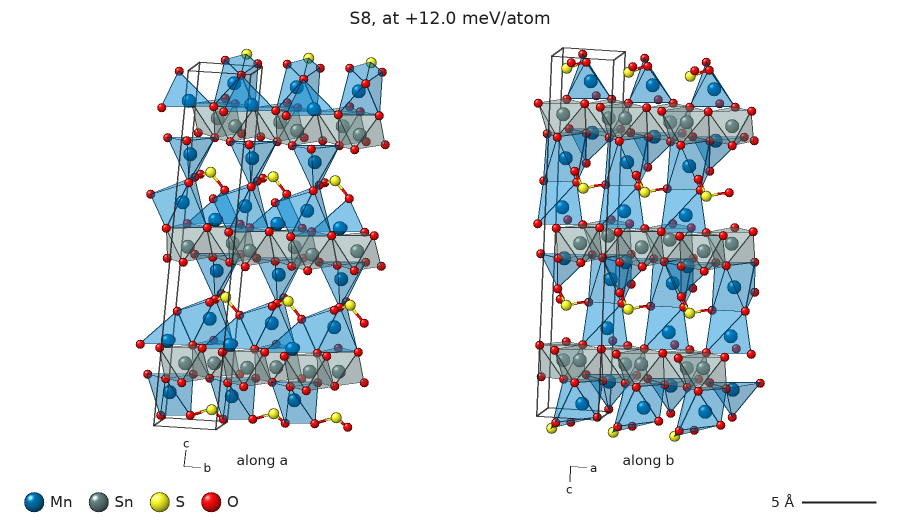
S8, at +12.0 meV/atom, seen along a (left) and along b (right), with its conventional cell outlined. Polyhedra are drawn round Mn and Sn.

S9, with 45 atoms in the cell that was calculated:
P1; a 5.327, b 5.350, c 24.426, α 89.5, β 86.7, γ 60.4
Mn 0.454 0.327 0.088
Mn 0.413 0.328 0.228
Mn 0.075 0.957 0.289
Mn 0.987 0.082 0.423
Mn 0.953 0.097 0.566
Mn 0.615 0.730 0.625
Mn 0.507 0.848 0.758
Mn 0.450 0.865 0.890
Mn 0.758 0.214 0.963
Sn 0.762 0.660 0.177
Sn 0.098 0.996 0.166
Sn 0.301 0.425 0.513
Sn 0.636 0.760 0.503
Sn 0.806 0.191 0.839
Sn 0.135 0.527 0.850
S 0.400 0.880 0.995
S 0.389 0.290 0.362
S 0.924 0.060 0.698
O 0.554 0.584 0.020
O 0.098 0.657 0.131
O 0.805 0.956 0.225
O 0.310 0.482 0.312
O 0.395 0.722 0.222
O 0.092 0.023 0.017
O 0.770 0.335 0.133
O 0.038 0.315 0.224
O 0.455 0.991 0.134
O 0.721 0.093 0.354
O 0.638 0.421 0.468
O 0.342 0.721 0.561
O 0.829 0.260 0.649
O 0.934 0.490 0.558
O 0.258 0.091 0.351
O 0.302 0.097 0.470
O 0.580 0.079 0.560
O 0.993 0.746 0.468
O 0.257 0.878 0.688
O 0.470 0.193 0.804
O 0.822 0.528 0.804
O 0.528 0.060 0.016
O 0.472 0.470 0.895
O 0.805 0.854 0.689
O 0.170 0.842 0.808
O 0.824 0.882 0.895
O 0.059 0.243 0.896
Mn has 4 to 6 S/O at 2.05–2.56 Å (uncounted ones from 2.60); Sn has 6 O at 2.00–2.14 Å; S–O contacts of 1.49–1.56 Å.
Volume 13.42 Å³/atom. Energy +12.1 meV/atom.
By those neighbours, the Mn polyhedra share corners and edges with one another and form sheets; the Sn polyhedra share edges with one another and form sheets. All the bonds between cations and anions together form isolated groups and a three-dimensional network.

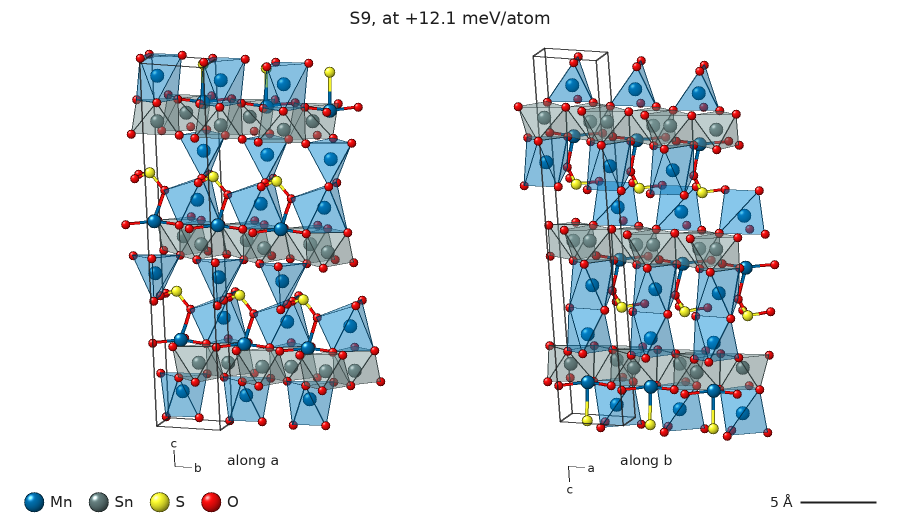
S9, at +12.1 meV/atom, seen along a (left) and along b (right), with its conventional cell outlined. Polyhedra are drawn round Mn and Sn where four to nine neighbours enclose it.

S10, with 60 atoms in the cell that was calculated:
P1; a 5.345, b 11.419, c 13.913, α 92.8, β 99.9, γ 103.2
Mn 0.104 0.966 0.992
Mn 0.798 0.465 0.920
Mn 0.055 0.684 0.099
Mn 0.607 0.711 0.244
Mn 0.295 0.213 0.170
Mn 0.551 0.433 0.350
Mn 0.106 0.467 0.496
Mn 0.809 0.964 0.414
Mn 0.015 0.192 0.598
Mn 0.599 0.208 0.740
Mn 0.290 0.715 0.669
Mn 0.547 0.935 0.847
Sn 0.690 0.162 0.987
Sn 0.181 0.230 0.895
Sn 0.195 0.911 0.237
Sn 0.681 0.975 0.141
Sn 0.689 0.661 0.488
Sn 0.183 0.728 0.394
Sn 0.191 0.413 0.741
Sn 0.675 0.474 0.643
S 0.460 0.471 0.097
S 0.945 0.224 0.344
S 0.389 0.981 0.596
S 0.955 0.723 0.845
O 0.940 0.880 0.100
O 0.495 0.978 0.997
O 0.415 0.822 0.162
O 0.402 0.395 0.871
O 0.395 0.219 0.030
O 0.924 0.311 0.953
O 0.991 0.661 0.942
O 0.737 0.521 0.076
O 0.376 0.585 0.129
O 0.437 0.632 0.352
O 0.999 0.730 0.250
O 0.911 0.575 0.412
O 0.901 0.137 0.116
O 0.903 0.972 0.277
O 0.423 0.057 0.196
O 0.500 0.408 0.193
O 0.225 0.268 0.325
O 0.875 0.339 0.380
O 0.935 0.380 0.602
O 0.494 0.478 0.499
O 0.406 0.320 0.663
O 0.407 0.891 0.368
O 0.396 0.720 0.530
O 0.921 0.809 0.448
O 0.972 0.157 0.439
O 0.619 0.094 0.617
O 0.152 0.031 0.604
O 0.436 0.135 0.851
O 0.998 0.237 0.755
O 0.908 0.075 0.911
O 0.898 0.637 0.617
O 0.896 0.474 0.779
O 0.415 0.558 0.695
O 0.430 0.913 0.690
O 0.233 0.768 0.825
O 0.878 0.839 0.876
Mn has 4 to 6 O at 2.03–2.49 Å; Sn has 6 O at 2.00–2.14 Å; S–O contacts of 1.52–1.56 Å.
Volume 13.52 Å³/atom. Energy +12.6 meV/atom.
By those neighbours, the Mn polyhedra share corners and edges with one another and form sheets; the Sn polyhedra share edges with one another and form sheets. All the bonds between cations and anions together form isolated groups and a three-dimensional network.

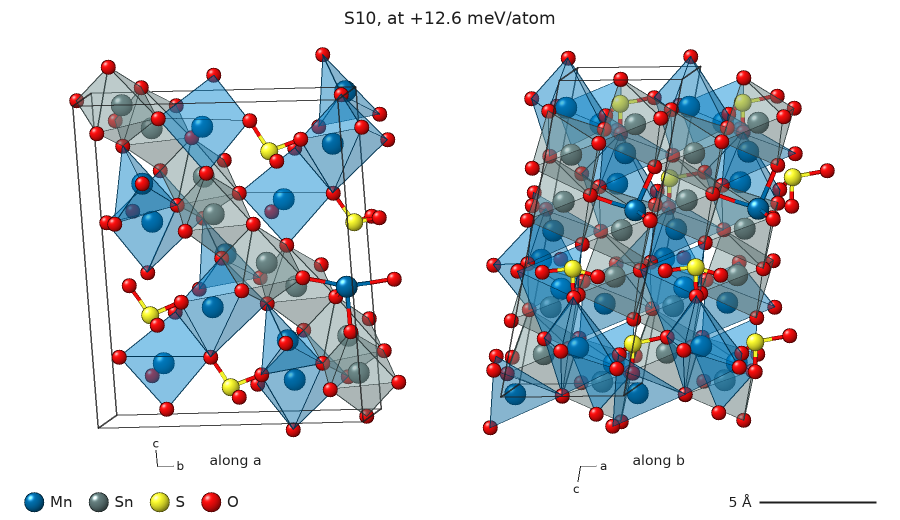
S10, at +12.6 meV/atom, seen along a (left) and along b (right), with its conventional cell outlined. Polyhedra are drawn round Mn and Sn where four to nine neighbours enclose it.

S11, with 30 atoms in the cell that was calculated:
P1; a 5.437, b 6.220, c 11.257, α 80.3, β 87.8, γ 89.6
Mn 0.981 0.234 0.255
Mn 0.957 0.605 0.733
Mn 0.463 0.334 0.714
Mn 0.482 0.946 0.248
Mn 0.404 0.839 0.867
Mn 0.860 0.162 0.939
Sn 0.459 0.404 0.408
Sn 0.952 0.126 0.617
Sn 0.453 0.857 0.600
Sn 0.960 0.684 0.410
S 0.378 0.301 0.020
S 0.881 0.668 0.018
O 0.145 0.189 0.080
O 0.268 0.055 0.707
O 0.865 0.516 0.924
O 0.592 0.200 0.096
O 0.104 0.870 0.532
O 0.626 0.624 0.521
O 0.834 0.294 0.747
O 0.289 0.673 0.322
O 0.329 0.623 0.743
O 0.789 0.469 0.324
O 0.622 0.155 0.528
O 0.130 0.402 0.523
O 0.420 0.194 0.906
O 0.826 0.940 0.306
O 0.319 0.191 0.321
O 0.739 0.873 0.715
O 0.049 0.854 0.951
O 0.634 0.785 0.016
Mn has 4 to 8 S/O at 2.00–3.05 Å (uncounted ones from 2.65); Sn has 6 O at 1.95–2.23 Å; S–O contacts of 1.52–1.55 Å.
Volume 12.50 Å³/atom. Energy +12.9 meV/atom.
By those neighbours, the Mn polyhedra share corners and edges with one another and form sheets; the Sn polyhedra share corners and edges with one another and form sheets. All the bonds between cations and anions together form a three-dimensional network.

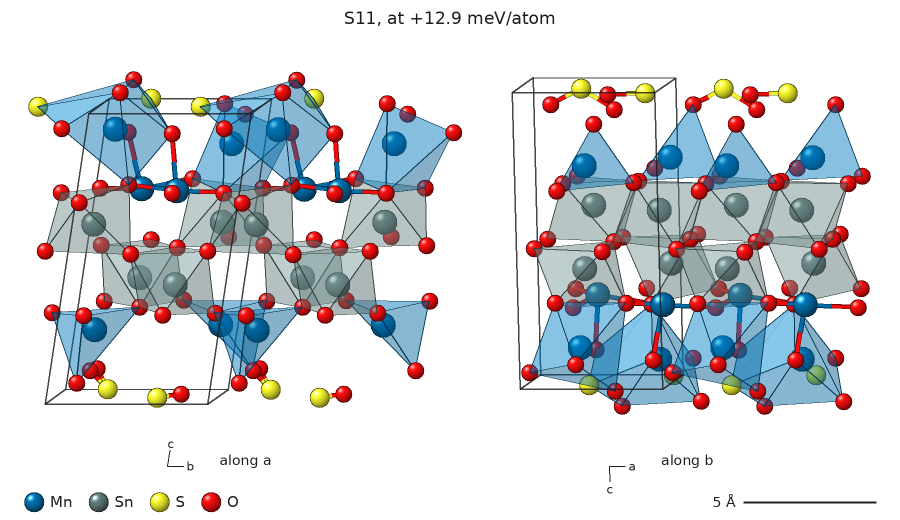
S11, at +12.9 meV/atom, seen along a (left) and along b (right), with its conventional cell outlined. Polyhedra are drawn round Mn and Sn where four to nine neighbours enclose it.

S12, with 45 atoms in the cell that was calculated:
P1; a 5.312, b 5.342, c 24.610, α 84.5, β 89.7, γ 60.4
Mn 0.455 0.071 0.090
Mn 0.494 0.000 0.233
Mn 0.199 0.594 0.292
Mn 0.198 0.629 0.426
Mn 0.251 0.541 0.568
Mn 0.946 0.123 0.628
Mn 0.934 0.163 0.762
Mn 0.993 0.074 0.912
Mn 0.691 0.733 0.959
Sn 0.812 0.359 0.181
Sn 0.141 0.702 0.169
Sn 0.566 0.908 0.515
Sn 0.896 0.251 0.505
Sn 0.300 0.447 0.851
Sn 0.627 0.787 0.840
S 0.199 0.706 0.036
S 0.564 0.881 0.364
S 0.300 0.412 0.700
O 0.328 0.400 0.022
O 0.123 0.067 0.134
O 0.116 0.394 0.225
O 0.463 0.110 0.315
O 0.476 0.630 0.227
O 0.960 0.888 0.990
O 0.480 0.373 0.138
O 0.888 0.979 0.227
O 0.795 0.710 0.134
O 0.889 0.677 0.356
O 0.874 0.939 0.469
O 0.637 0.170 0.563
O 0.193 0.639 0.650
O 0.226 0.941 0.560
O 0.411 0.706 0.354
O 0.543 0.610 0.472
O 0.872 0.532 0.561
O 0.232 0.260 0.469
O 0.628 0.220 0.692
O 0.606 0.478 0.804
O 0.373 0.713 0.897
O 0.427 0.803 0.024
O 0.962 0.473 0.899
O 0.162 0.222 0.690
O 0.278 0.150 0.808
O 0.613 0.073 0.895
O 0.966 0.791 0.805
Mn has 4 to 6 O at 2.04–2.47 Å; Sn has 6 O at 1.99–2.17 Å; S–O contacts of 1.51–1.56 Å.
Volume 13.42 Å³/atom. Energy +13.1 meV/atom.
By those neighbours, the Mn polyhedra share corners and edges with one another and form sheets; the Sn polyhedra share edges with one another and form sheets. All the bonds between cations and anions together form isolated groups and a three-dimensional network.

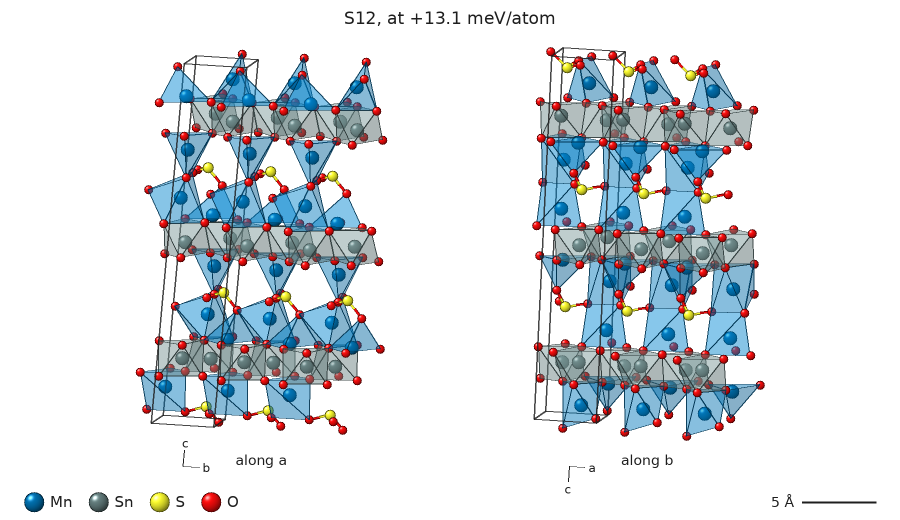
S12, at +13.1 meV/atom, seen along a (left) and along b (right), with its conventional cell outlined. Polyhedra are drawn round Mn and Sn.

S13, with 15 atoms in the cell that was calculated:
P1; a 5.303, b 5.408, c 8.143, α 82.3, β 73.7, γ 60.8
Mn 0.876 0.865 0.398
Mn 0.645 0.522 0.155
Mn 0.683 0.872 0.792
Sn 0.158 0.200 0.499
Sn 0.472 0.538 0.536
S 0.014 0.877 0.061
O 0.074 0.881 0.628
O 0.843 0.166 0.992
O 0.864 0.261 0.360
O 0.778 0.540 0.635
O 0.512 0.851 0.361
O 0.279 0.489 0.358
O 0.347 0.777 0.983
O 0.427 0.195 0.642
O 0.930 0.688 0.987
Mn has 5 or 6 S/O at 2.07–2.63 Å (uncounted ones from 2.55); Sn has 6 O at 2.01–2.12 Å; S–O contacts of 1.50–1.54 Å.
Volume 13.04 Å³/atom. Energy +13.1 meV/atom.
By those neighbours, the Mn polyhedra share corners and edges with one another and form a three-dimensional network; the Sn polyhedra share edges with one another and form sheets. All the bonds between cations and anions together form a three-dimensional network.

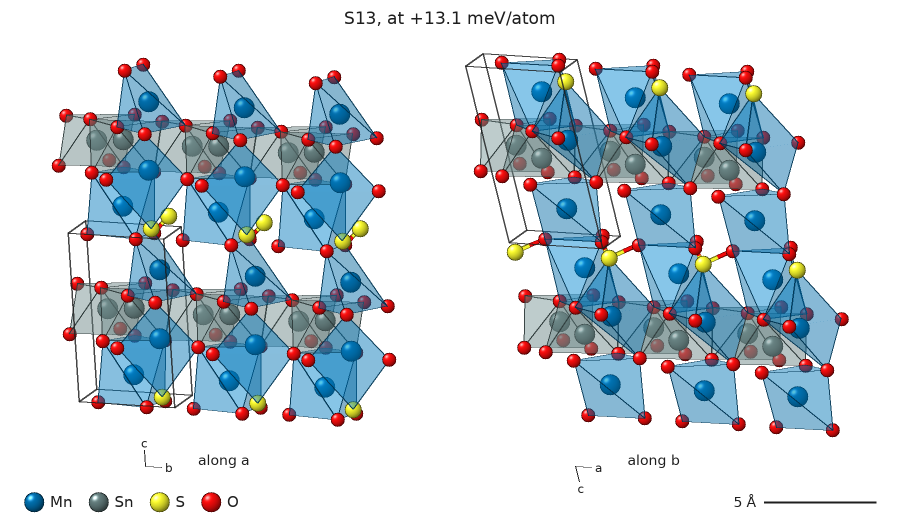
S13, at +13.1 meV/atom, seen along a (left) and along b (right), with its conventional cell outlined. Polyhedra are drawn round Mn and Sn.

S14, with 30 atoms in the cell that was calculated:
P1; a 5.437, b 6.243, c 11.372, α 79.1, β 86.7, γ 89.4
Mn 0.985 0.212 0.256
Mn 0.943 0.565 0.726
Mn 0.447 0.295 0.711
Mn 0.485 0.925 0.245
Mn 0.382 0.797 0.860
Mn 0.878 0.123 0.934
Sn 0.458 0.379 0.405
Sn 0.941 0.092 0.613
Sn 0.444 0.824 0.595
Sn 0.957 0.659 0.407
S 0.358 0.256 0.012
S 0.855 0.618 0.012
O 0.129 0.153 0.085
O 0.255 0.017 0.701
O 0.860 0.473 0.917
O 0.578 0.140 0.074
O 0.099 0.843 0.526
O 0.621 0.594 0.517
O 0.817 0.252 0.744
O 0.290 0.652 0.321
O 0.314 0.587 0.736
O 0.791 0.447 0.321
O 0.615 0.125 0.524
O 0.122 0.371 0.519
O 0.349 0.155 0.898
O 0.824 0.919 0.305
O 0.329 0.176 0.313
O 0.728 0.834 0.708
O 0.031 0.805 0.952
O 0.607 0.730 0.005
Mn has 4 or 6 S/O at 2.00–2.98 Å (uncounted ones from 2.57); Sn has 6 O at 1.95–2.24 Å; S–O contacts of 1.51–1.55 Å.
Volume 12.62 Å³/atom. Energy +13.3 meV/atom.
By those neighbours, the Mn polyhedra share corners and edges with one another and form sheets; the Sn polyhedra share corners and edges with one another and form sheets. All the bonds between cations and anions together form isolated groups and a three-dimensional network.

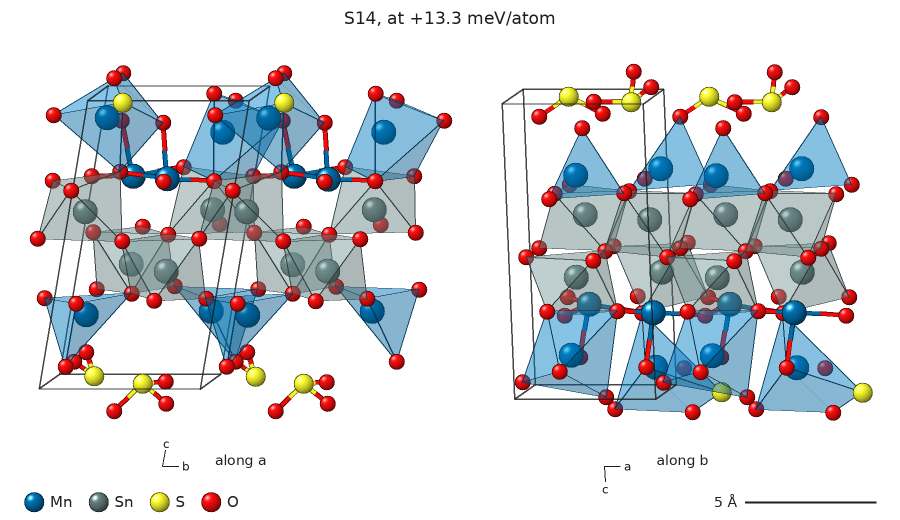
S14, at +13.3 meV/atom, seen along a (left) and along b (right), with its conventional cell outlined. Polyhedra are drawn round Mn and Sn where four to nine neighbours enclose it.

S15, with 60 atoms in the cell that was calculated:
P1; a 5.382, b 8.682, c 16.160, α 85.3, β 86.0, γ 89.8
Mn 0.335 0.660 0.748
Mn 0.974 0.043 0.587
Mn 0.354 0.951 0.909
Mn 0.070 0.336 0.755
Mn 0.458 0.467 0.589
Mn 0.882 0.539 0.907
Mn 0.917 0.623 0.238
Mn 0.317 0.013 0.089
Mn 0.755 0.998 0.404
Mn 0.408 0.381 0.252
Mn 0.861 0.420 0.089
Mn 0.314 0.592 0.400
Sn 0.872 0.155 0.931
Sn 0.378 0.339 0.921
Sn 0.959 0.664 0.584
Sn 0.455 0.847 0.571
Sn 0.257 0.202 0.425
Sn 0.761 0.383 0.416
Sn 0.340 0.624 0.077
Sn 0.841 0.808 0.064
S 0.866 0.859 0.801
S 0.589 0.140 0.708
S 0.277 0.899 0.302
S 0.793 0.102 0.196
O 0.130 0.521 0.667
O 0.801 0.860 0.516
O 0.518 0.142 0.983
O 0.224 0.490 0.839
O 0.533 0.481 0.000
O 0.725 0.333 0.857
O 0.036 0.981 0.999
O 0.290 0.681 0.512
O 0.610 0.669 0.645
O 0.038 0.321 0.990
O 0.409 0.259 0.672
O 0.717 0.710 0.823
O 0.852 0.205 0.681
O 0.128 0.822 0.831
O 0.136 0.836 0.644
O 0.599 0.005 0.651
O 0.746 0.966 0.866
O 0.194 0.169 0.856
O 0.664 0.626 0.141
O 0.028 0.637 0.008
O 0.902 0.186 0.474
O 0.629 0.526 0.323
O 0.821 0.514 0.510
O 0.109 0.390 0.352
O 0.326 0.037 0.512
O 0.507 0.820 0.015
O 0.165 0.477 0.167
O 0.412 0.376 0.478
O 0.648 0.252 0.171
O 0.106 0.755 0.322
O 0.052 0.137 0.159
O 0.495 0.856 0.354
O 0.126 0.792 0.140
O 0.677 0.985 0.140
O 0.125 0.023 0.349
O 0.574 0.208 0.353
Mn has 4 to 7 S/O at 2.02–2.92 Å (uncounted ones from 2.48); Sn has 6 O at 1.97–2.20 Å; S–O contacts of 1.50–1.57 Å.
Volume 12.51 Å³/atom. Energy +13.3 meV/atom.
By those neighbours, the Mn polyhedra share corners, edges and faces with one another and form a three-dimensional network; the Sn polyhedra share corners and edges with one another and form sheets. All the bonds between cations and anions together form isolated groups and a three-dimensional network.

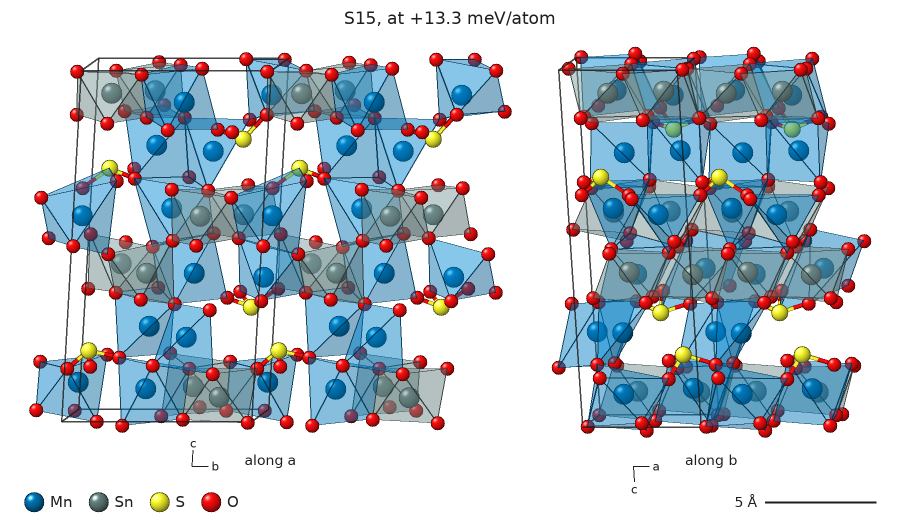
S15, at +13.3 meV/atom, seen along a (left) and along b (right), with its conventional cell outlined. Polyhedra are drawn round Mn and Sn.

S16, with 45 atoms in the cell that was calculated:
P1; a 5.294, b 5.347, c 24.226, α 88.8, β 84.3, γ 60.3
Mn 0.315 0.277 0.081
Mn 0.244 0.285 0.226
Mn 0.892 0.913 0.287
Mn 0.772 0.051 0.423
Mn 0.707 0.072 0.569
Mn 0.356 0.704 0.628
Mn 0.209 0.840 0.764
Mn 0.113 0.866 0.910
Mn 0.772 0.539 0.969
Sn 0.605 0.613 0.173
Sn 0.942 0.951 0.161
Sn 0.067 0.397 0.514
Sn 0.403 0.733 0.503
Sn 0.485 0.188 0.855
Sn 0.822 0.521 0.844
S 0.077 0.897 0.034
S 0.187 0.255 0.360
S 0.644 0.047 0.702
O 0.753 0.258 0.902
O 0.954 0.604 0.127
O 0.638 0.912 0.221
O 0.120 0.446 0.309
O 0.227 0.678 0.217
O 0.375 0.625 0.018
O 0.623 0.288 0.126
O 0.869 0.270 0.220
O 0.312 0.945 0.129
O 0.522 0.058 0.352
O 0.412 0.395 0.467
O 0.097 0.696 0.562
O 0.560 0.241 0.651
O 0.690 0.464 0.560
O 0.059 0.057 0.349
O 0.080 0.068 0.469
O 0.336 0.055 0.560
O 0.770 0.714 0.467
O 0.982 0.864 0.691
O 0.186 0.182 0.808
O 0.510 0.501 0.807
O 0.114 0.156 0.014
O 0.112 0.487 0.901
O 0.528 0.838 0.692
O 0.841 0.858 0.811
O 0.510 0.846 0.902
O 0.878 0.883 0.994
Mn has 4 to 6 O at 2.04–2.45 Å (uncounted ones from 2.49); Sn has 6 O at 2.00–2.13 Å; S–O contacts of 1.53–1.55 Å.
Volume 13.17 Å³/atom. Energy +13.3 meV/atom.
By those neighbours, the Mn polyhedra share corners and edges with one another and form sheets; the Sn polyhedra share edges with one another and form sheets. All the bonds between cations and anions together form isolated groups and a three-dimensional network.

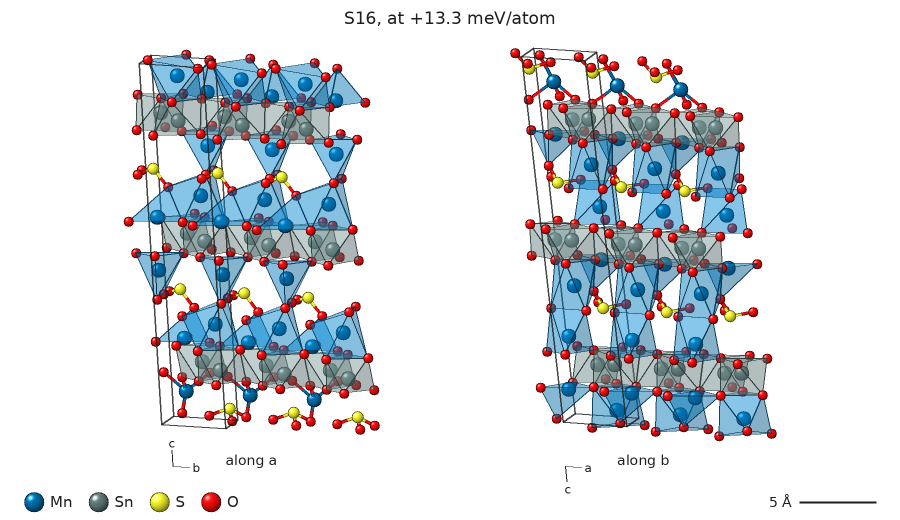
S16, at +13.3 meV/atom, seen along a (left) and along b (right), with its conventional cell outlined. Polyhedra are drawn round Mn and Sn where four to nine neighbours enclose it.

S17, with 45 atoms in the cell that was calculated:
P1; a 8.667, b 9.202, c 9.228, α 60.9, β 77.7, γ 70.8
Mn 0.711 0.860 0.881
Mn 0.270 0.304 0.237
Mn 0.102 0.003 0.272
Mn 0.704 0.183 0.209
Mn 0.277 0.633 0.568
Mn 0.089 0.332 0.613
Mn 0.703 0.515 0.551
Mn 0.323 0.949 0.905
Mn 0.104 0.664 0.931
Sn 0.438 0.587 0.229
Sn 0.469 0.917 0.225
Sn 0.431 0.924 0.562
Sn 0.459 0.252 0.557
Sn 0.435 0.257 0.895
Sn 0.470 0.581 0.892
S 0.883 0.402 0.276
S 0.884 0.741 0.610
S 0.998 0.021 0.952
O 0.036 0.796 0.506
O 0.572 0.113 0.100
O 0.294 0.043 0.356
O 0.914 0.705 0.786
O 0.299 0.080 0.040
O 0.924 0.889 0.952
O 0.573 0.779 0.445
O 0.305 0.765 0.312
O 0.572 0.771 0.105
O 0.305 0.429 0.982
O 0.562 0.450 0.442
O 0.290 0.376 0.692
O 0.930 0.036 0.115
O 0.296 0.415 0.372
O 0.907 0.220 0.294
O 0.564 0.110 0.777
O 0.290 0.099 0.651
O 0.568 0.102 0.443
O 0.032 0.457 0.165
O 0.554 0.794 0.778
O 0.299 0.700 0.027
O 0.916 0.374 0.447
O 0.299 0.743 0.707
O 0.907 0.563 0.621
O 0.580 0.444 0.109
O 0.932 0.192 0.811
O 0.574 0.433 0.777
Mn has 4 to 6 S/O at 2.03–2.67 Å (uncounted ones from 2.48); Sn has 6 O at 2.00–2.13 Å; S–O contacts of 1.49–1.56 Å.
Volume 13.47 Å³/atom. Energy +13.4 meV/atom.
By those neighbours, the Mn polyhedra share corners and edges with one another and form sheets; the Sn polyhedra share edges with one another and form sheets. All the bonds between cations and anions together form isolated groups and a three-dimensional network.

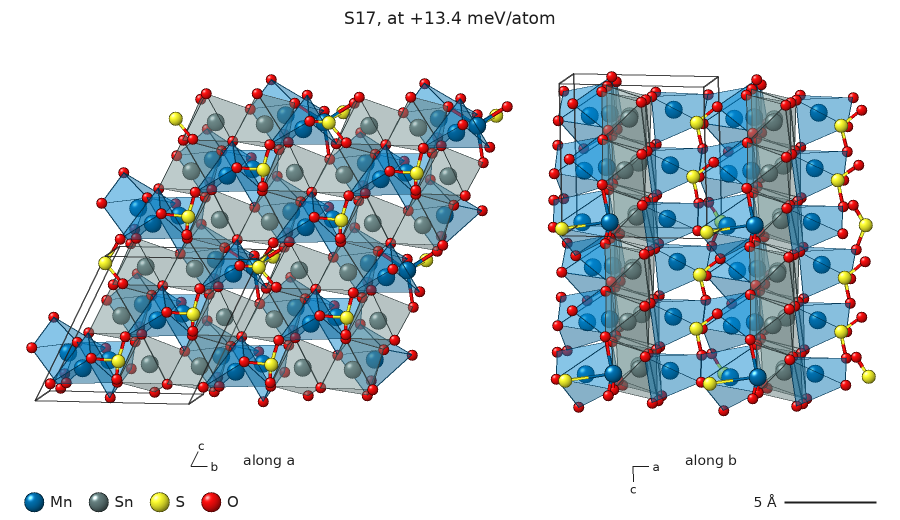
S17, at +13.4 meV/atom, seen along a (left) and along b (right), with its conventional cell outlined. Polyhedra are drawn round Mn and Sn where four to nine neighbours enclose it.

S18, with 30 atoms in the cell that was calculated:
Pc; a 11.002, b 6.127, c 5.510, α 90.0, β 92.8, γ 90.0
Mn 2a 0.251 0.844 0.900
Mn 2a 0.753 0.345 0.966
Mn 2a 0.896 0.179 0.517
Sn 2a 0.405 0.641 0.391
Sn 2a 0.606 0.861 0.915
S 2a 0.032 0.688 0.546
O 2a 0.929 0.842 0.428
O 2a 0.954 0.498 0.614
O 2a 0.526 0.139 0.063
O 2a 0.509 0.380 0.571
O 2a 0.744 0.655 0.834
O 2a 0.316 0.402 0.199
O 2a 0.712 0.909 0.229
O 2a 0.297 0.128 0.752
O 2a 0.061 0.195 0.288
Mn has 4 or 6 O at 1.99–2.44 Å (uncounted ones from 2.51); Sn has 6 O at 1.98–2.18 Å; S–O contacts of 1.51–1.59 Å.
Volume 12.37 Å³/atom. Energy +13.5 meV/atom.
By those neighbours, the Mn polyhedra share corners and edges with one another and form sheets; the Sn polyhedra share corners and edges with one another and form sheets. All the bonds between cations and anions together form isolated groups and a three-dimensional network.

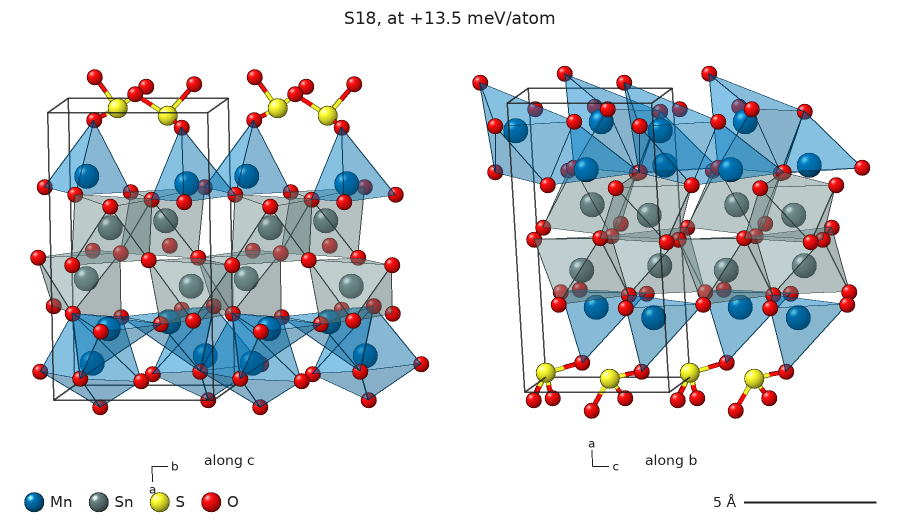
S18, at +13.5 meV/atom, seen along c (left) and along b (right), with its conventional cell outlined. Polyhedra are drawn round Mn and Sn.

S19, with 30 atoms in the cell that was calculated:
P1; a 5.432, b 6.080, c 11.962, α 81.0, β 84.9, γ 89.7
Mn 0.880 0.759 0.760
Mn 0.375 0.487 0.825
Mn 0.497 0.722 0.235
Mn 0.410 0.064 0.715
Mn 0.451 0.206 0.151
Mn 0.981 0.427 0.241
Sn 0.405 0.620 0.576
Sn 0.945 0.890 0.389
Sn 0.443 0.175 0.401
Sn 0.908 0.327 0.590
S 0.374 0.900 0.963
S 0.940 0.333 0.000
O 0.511 0.921 0.069
O 0.149 0.362 0.077
O 0.722 0.424 0.068
O 0.007 0.513 0.897
O 0.093 0.130 0.481
O 0.596 0.381 0.495
O 0.839 0.704 0.281
O 0.217 0.347 0.674
O 0.346 0.417 0.276
O 0.686 0.533 0.684
O 0.594 0.885 0.485
O 0.085 0.623 0.494
O 0.286 0.966 0.300
O 0.774 0.061 0.691
O 0.253 0.773 0.704
O 0.765 0.154 0.300
O 0.409 0.132 0.890
O 0.537 0.752 0.896
Mn has 4 to 6 O at 1.96–2.36 Å; Sn has 6 O at 1.96–2.16 Å; S–O contacts of 1.52–1.55 Å.
Volume 12.96 Å³/atom. Energy +13.8 meV/atom.
By those neighbours, the Mn polyhedra share corners and edges with one another and form sheets; the Sn polyhedra share corners and edges with one another and form sheets. All the bonds between cations and anions together form isolated groups and sheets.

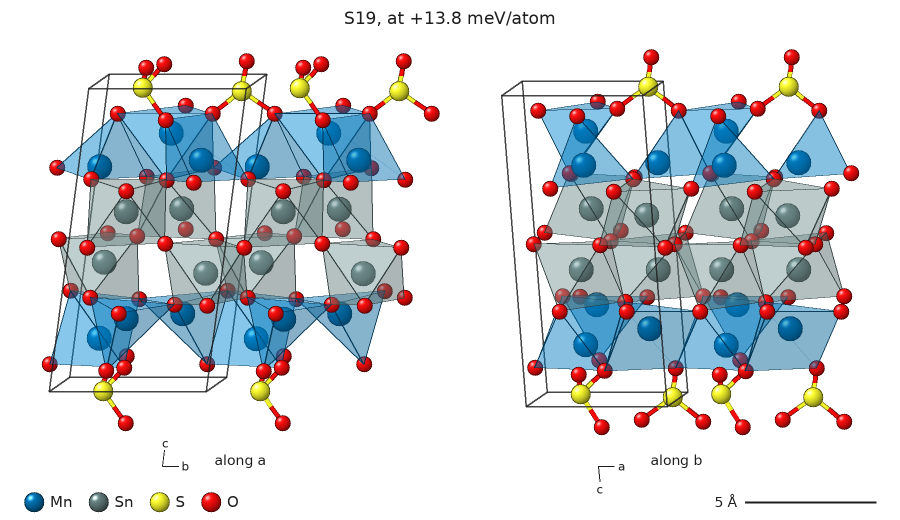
S19, at +13.8 meV/atom, seen along a (left) and along b (right), with its conventional cell outlined. Polyhedra are drawn round Mn and Sn.

S20, with 45 atoms in the cell that was calculated:
P1; a 5.302, b 5.396, c 24.041, α 90.7, β 94.4, γ 119.4
Mn 0.132 0.238 0.000
Mn 0.490 0.186 0.801
Mn 0.770 0.555 0.922
Mn 0.407 0.150 0.670
Mn 0.766 0.101 0.471
Mn 0.045 0.467 0.593
Mn 0.682 0.064 0.330
Mn 0.217 0.277 0.131
Mn 0.349 0.425 0.267
Sn 0.104 0.493 0.718
Sn 0.765 0.826 0.706
Sn 0.380 0.407 0.391
Sn 0.043 0.744 0.379
Sn 0.829 0.584 0.047
Sn 0.491 0.916 0.036
S 0.073 0.193 0.891
S 0.348 0.105 0.562
S 0.652 0.082 0.192
O 0.522 0.252 0.991
O 0.120 0.613 0.989
O 0.758 0.840 0.990
O 0.464 0.845 0.753
O 0.131 0.159 0.749
O 0.772 0.503 0.751
O 0.366 0.370 0.867
O 0.865 0.291 0.866
O 0.966 0.894 0.869
O 0.797 0.162 0.661
O 0.393 0.524 0.660
O 0.034 0.752 0.661
O 0.741 0.754 0.426
O 0.402 0.074 0.422
O 0.054 0.425 0.424
O 0.642 0.283 0.538
O 0.141 0.203 0.537
O 0.242 0.807 0.540
O 0.078 0.081 0.332
O 0.672 0.440 0.331
O 0.315 0.670 0.334
O 0.189 0.935 0.082
O 0.860 0.251 0.078
O 0.504 0.597 0.082
O 0.987 0.283 0.202
O 0.520 0.280 0.199
O 0.575 0.902 0.243
Mn has 4 to 6 S/O at 2.05–2.60 Å (uncounted ones from 2.49); Sn has 6 O at 2.00–2.14 Å; S–O contacts of 1.50–1.56 Å.
Volume 13.26 Å³/atom. Energy +13.9 meV/atom.

S21, with 30 atoms in the cell that was calculated:
P1; a 5.503, b 6.090, c 11.443, α 89.5, β 88.7, γ 89.9
Mn 0.912 0.840 0.742
Mn 0.941 0.340 0.270
Mn 0.444 0.665 0.255
Mn 0.411 0.154 0.740
Mn 0.411 0.182 0.117
Mn 0.918 0.808 0.107
Sn 0.395 0.641 0.589
Sn 0.908 0.860 0.394
Sn 0.409 0.142 0.396
Sn 0.894 0.357 0.590
S 0.508 0.826 0.947
S 0.937 0.334 0.005
O 0.511 0.842 0.085
O 0.029 0.141 0.087
O 0.692 0.389 0.062
O 0.102 0.518 0.046
O 0.057 0.145 0.468
O 0.571 0.381 0.488
O 0.814 0.650 0.265
O 0.208 0.399 0.675
O 0.312 0.359 0.268
O 0.706 0.595 0.676
O 0.561 0.862 0.472
O 0.070 0.620 0.488
O 0.217 0.917 0.292
O 0.759 0.121 0.690
O 0.257 0.872 0.691
O 0.711 0.086 0.292
O 0.422 0.059 0.920
O 0.784 0.824 0.922
Mn has 3 to 6 S/O at 1.99–2.97 Å (uncounted ones from 2.47); Sn has 6 O at 1.96–2.19 Å; S–O contacts of 1.52–1.58 Å.
Volume 12.78 Å³/atom. Energy +14.0 meV/atom.
By those neighbours, the Mn polyhedra share corners and edges with one another and form sheets; the Sn polyhedra share corners and edges with one another and form sheets. All the bonds between cations and anions together form isolated groups and a three-dimensional network.

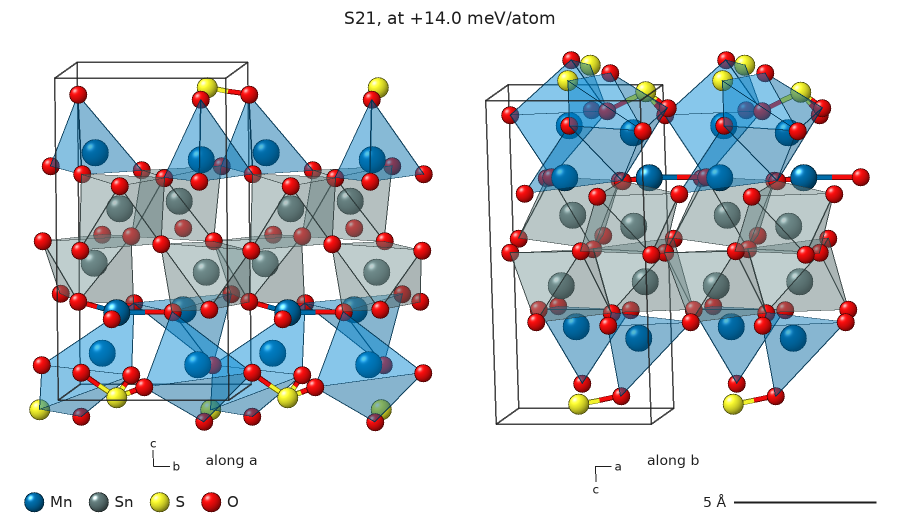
S21, at +14.0 meV/atom, seen along a (left) and along b (right), with its conventional cell outlined. Polyhedra are drawn round Mn and Sn where four to nine neighbours enclose it.

S22, with 30 atoms in the cell that was calculated:
P1; a 5.299, b 8.558, c 9.352, α 84.4, β 89.9, γ 72.7
Mn 0.187 0.275 0.059
Mn 0.491 0.646 0.519
Mn 0.390 0.891 0.178
Mn 0.687 0.260 0.537
Mn 0.964 0.703 0.005
Mn 0.890 0.867 0.675
Sn 0.066 0.499 0.693
Sn 0.547 0.531 0.860
Sn 0.557 0.521 0.191
Sn 0.043 0.553 0.356
S 0.336 0.980 0.504
S 0.793 0.092 0.972
O 0.568 0.072 0.069
O 0.294 0.389 0.869
O 0.276 0.671 0.704
O 0.321 0.048 0.350
O 0.861 0.679 0.523
O 0.036 0.060 0.074
O 0.765 0.400 0.698
O 0.806 0.663 0.816
O 0.291 0.419 0.525
O 0.064 0.054 0.568
O 0.777 0.420 0.373
O 0.775 0.692 0.196
O 0.862 0.939 0.891
O 0.359 0.678 0.018
O 0.533 0.048 0.580
O 0.269 0.413 0.211
O 0.301 0.691 0.317
O 0.781 0.411 0.036
Mn has 4 to 6 S/O at 2.04–2.72 Å (uncounted ones from 2.58); Sn has 6 O at 2.00–2.15 Å; S–O contacts of 1.50–1.55 Å.
Volume 13.43 Å³/atom. Energy +14.0 meV/atom.

The lowest state's formation energy from the elements is -1.840 eV per atom. It lies at +90.3 meV/atom against the lowest mixture of the competing phases that were tried. At 0 K in this potential, Mn3Sn2SO9 is unstable against decomposition into MnS, MnSO4 and MnSnO3. In this potential, at 100, 200, 300, 450, 600 and 750 K Mn3Sn2SO9 is unstable, and would split into MnS, MnSO4 and MnSnO3; at 900 K it is unstable, and would split into Mn2SnO4, MnSnO3 and SO2 gas.
